# Thermoelectric transport: Sc5Sb2H21, polymorph S3

The bands are VASP's, in r²SCAN, with a Hubbard U where the polymorph has one.

The nominal charges in Sc5Sb2H21 are Sc +3, Sb +3 and H -1.

## Thermoelectric transport in Sc5Sb2H21 (S3)

The values are those of state S3, which stands for the polymorph. The bands, and any rates of scattering, are those of the calculation of the carriers.

### From the bands alone

The Seebeck coefficient S is the mean entropy that a carrier takes with it, over its charge. It depends on how the time between collisions changes with energy, and not on its size, so with few carriers, all of one kind, the bands nearly settle it. Rigid bands are filled to each doping. Two simple models show how much it hangs on the scattering: one time for all carriers, and a rate in proportion to the density of states, as sound waves give. σ/τ is the conductivity for each second of that one time. A mean S is tr(σS)/tr σ, in which each direction counts by its conductivity, so off-diagonal terms can put it outside the three entries shown. The second model's rate can turn the sign of S, which is that model's doing and no prediction. Where heat excites about as many carriers as the doping gives, electrons and holes cancel in S, which then hangs on the gap and on the ratio of their times.

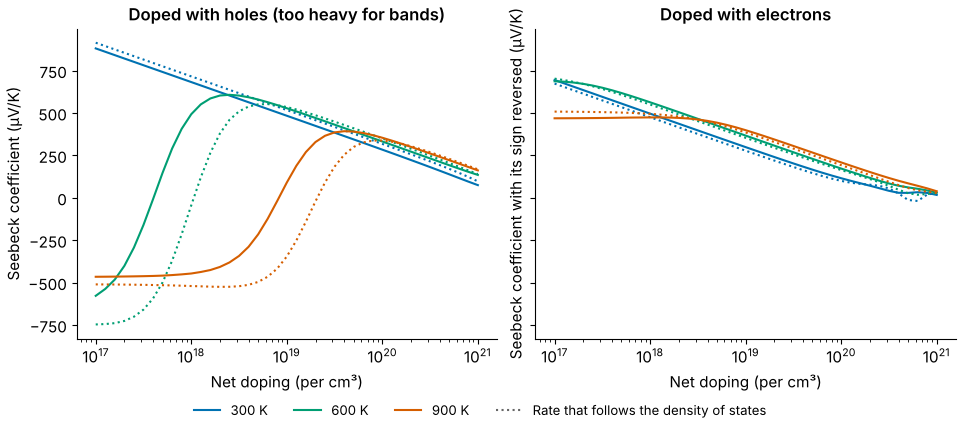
The Seebeck coefficient of Sc5Sb2H21 (S3) from its bands alone, for grains side by side. Solid lines give every carrier the same time between collisions, and dotted ones a rate of scattering in proportion to the density of states. Where the carriers are too heavy for bands, the values are only formal.

With holes, which are too heavy for band transport, so that these are formal values, BoltzTraP2's sums give the following, with S in μV/K:

| T (K) | Net doping per cm³ | Fermi level into the band (eV) | S xx | S yy | S zz | Mean S | Mean S in the second model | σ/τ (S/(m s)) |
| --- | --- | --- | --- | --- | --- | --- | --- | --- |
| 300 | 10¹⁷ | −0.220 | +886 | +849 | +833 | +881 | +914 | 4.75×10¹⁴ |
| 300 | 3×10¹⁷ | −0.191 | +791 | +754 | +738 | +786 | +820 | 1.43×10¹⁵ |
| 300 | 10¹⁸ | −0.160 | +687 | +650 | +635 | +682 | +716 | 4.75×10¹⁵ |
| 300 | 3×10¹⁸ | −0.132 | +593 | +556 | +540 | +588 | +621 | 1.43×10¹⁶ |
| 300 | 10¹⁹ | −0.100 | +489 | +452 | +436 | +484 | +517 | 4.75×10¹⁶ |
| 300 | 3×10¹⁹ | −0.071 | +394 | +357 | +341 | +389 | +422 | 1.42×10¹⁷ |
| 300 | 10²⁰ | −0.038 | +289 | +251 | +237 | +284 | +318 | 4.73×10¹⁷ |
| 300 | 3×10²⁰ | −0.003 | +190 | +153 | +142 | +186 | +219 | 1.40×10¹⁸ |
| 300 | 10²¹ | +0.062 | +77 | +45 | +38 | +75 | +97 | 4.48×10¹⁸ |
| 600 | 10¹⁷ | −0.442 | −592 | −129 | +586 | −578 | −747 | 5.48×10¹⁵ |
| 600 | 3×10¹⁷ | −0.405 | −220 | +354 | +705 | −192 | −670 | 3.83×10¹⁵ |
| 600 | 10¹⁸ | −0.347 | +481 | +633 | +667 | +493 | −44 | 5.44×10¹⁵ |
| 600 | 3×10¹⁸ | −0.290 | +606 | +594 | +580 | +605 | +502 | 1.42×10¹⁶ |
| 600 | 10¹⁹ | −0.228 | +531 | +497 | +477 | +528 | +535 | 4.65×10¹⁶ |
| 600 | 3×10¹⁹ | −0.170 | +439 | +403 | +382 | +436 | +453 | 1.39×10¹⁷ |
| 600 | 10²⁰ | −0.105 | +335 | +299 | +278 | +332 | +350 | 4.63×10¹⁷ |
| 600 | 3×10²⁰ | −0.040 | +240 | +204 | +181 | +237 | +252 | 1.39×10¹⁸ |
| 600 | 10²¹ | +0.057 | +137 | +108 | +71 | +135 | +140 | 4.62×10¹⁸ |
| 900 | 10¹⁷ | −0.487 | −471 | −199 | +343 | −466 | −511 | 1.56×10¹⁷ |
| 900 | 3×10¹⁷ | −0.483 | −468 | −182 | +359 | −463 | −513 | 1.50×10¹⁷ |
| 900 | 10¹⁸ | −0.470 | −453 | −118 | +407 | −447 | −520 | 1.30×10¹⁷ |
| 900 | 3×10¹⁸ | −0.436 | −365 | +88 | +479 | −353 | −523 | 9.51×10¹⁶ |
| 900 | 10¹⁹ | −0.362 | +72 | +402 | +480 | +90 | −346 | 7.83×10¹⁶ |
| 900 | 3×10¹⁹ | −0.279 | +380 | +424 | +402 | +383 | +165 | 1.51×10¹⁷ |
| 900 | 10²⁰ | −0.183 | +356 | +337 | +300 | +354 | +337 | 4.72×10¹⁷ |
| 900 | 3×10²⁰ | −0.089 | +268 | +245 | +203 | +266 | +273 | 1.41×10¹⁸ |
| 900 | 10²¹ | +0.039 | +163 | +149 | +94 | +161 | +168 | 4.76×10¹⁸ |

With four different tenths of the k-points left out of the fit, the mean S at 300 K and 10¹⁹ holes per cm³ is +482.9, +483.8, +482.0 and +481.9.

With electrons, BoltzTraP2's sums give the following, with S in μV/K:

| T (K) | Net doping per cm³ | Fermi level into the band (eV) | S xx | S yy | S zz | Mean S | Mean S in the second model | σ/τ (S/(m s)) |
| --- | --- | --- | --- | --- | --- | --- | --- | --- |
| 300 | 10¹⁷ | −0.155 | −695 | −662 | −598 | −694 | −673 | 8.79×10¹⁵ |
| 300 | 3×10¹⁷ | −0.127 | −601 | −567 | −504 | −600 | −579 | 2.64×10¹⁶ |
| 300 | 10¹⁸ | −0.096 | −497 | −463 | −400 | −496 | −475 | 8.78×10¹⁶ |
| 300 | 3×10¹⁸ | −0.067 | −403 | −368 | −305 | −402 | −380 | 2.63×10¹⁷ |
| 300 | 10¹⁹ | −0.033 | −300 | −264 | −202 | −299 | −278 | 8.74×10¹⁷ |
| 300 | 3×10¹⁹ | +0.001 | −208 | −168 | −109 | −207 | −186 | 2.59×10¹⁸ |
| 300 | 10²⁰ | +0.054 | −116 | −61 | −19 | −115 | −100 | 8.24×10¹⁸ |
| 300 | 3×10²⁰ | +0.146 | −45 | +26 | +21 | −44 | −60 | 2.20×10¹⁹ |
| 300 | 10²¹ | +0.373 | −17 | −8 | +12 | −17 | −29 | 5.51×10¹⁹ |
| 600 | 10¹⁷ | −0.329 | −690 | −534 | +25 | −687 | −702 | 1.30×10¹⁶ |
| 600 | 3×10¹⁷ | −0.292 | −654 | −569 | −339 | −652 | −645 | 2.65×10¹⁶ |
| 600 | 10¹⁸ | −0.233 | −564 | −500 | −437 | −563 | −550 | 8.09×10¹⁶ |
| 600 | 3×10¹⁸ | −0.176 | −471 | −409 | −367 | −470 | −456 | 2.40×10¹⁷ |
| 600 | 10¹⁹ | −0.113 | −368 | −305 | −267 | −367 | −353 | 7.98×10¹⁷ |
| 600 | 3×10¹⁹ | −0.051 | −274 | −209 | −172 | −273 | −261 | 2.37×10¹⁸ |
| 600 | 10²⁰ | +0.029 | −173 | −101 | −72 | −172 | −164 | 7.65×10¹⁸ |
| 600 | 3×10²⁰ | +0.141 | −88 | −12 | −7 | −88 | −75 | 2.09×10¹⁹ |
| 600 | 10²¹ | +0.376 | −29 | −26 | +5 | −29 | −27 | 5.25×10¹⁹ |
| 900 | 10¹⁷ | −0.332 | −473 | −215 | +326 | −469 | −508 | 1.63×10¹⁷ |
| 900 | 3×10¹⁷ | −0.328 | −475 | −229 | +309 | −470 | −505 | 1.71×10¹⁷ |
| 900 | 10¹⁸ | −0.315 | −478 | −272 | +240 | −474 | −495 | 1.99×10¹⁷ |
| 900 | 3×10¹⁸ | −0.280 | −465 | −332 | +46 | −463 | −463 | 3.01×10¹⁷ |
| 900 | 10¹⁹ | −0.205 | −400 | −320 | −206 | −399 | −385 | 7.65×10¹⁷ |
| 900 | 3×10¹⁹ | −0.118 | −311 | −239 | −201 | −310 | −294 | 2.20×10¹⁸ |
| 900 | 10²⁰ | −0.009 | −209 | −137 | −112 | −209 | −193 | 7.09×10¹⁸ |
| 900 | 3×10²⁰ | +0.123 | −121 | −52 | −37 | −121 | −99 | 1.96×10¹⁹ |
| 900 | 10²¹ | +0.374 | −38 | −52 | −7 | −39 | −28 | 4.94×10¹⁹ |

With four different tenths of the k-points left out of the fit, the mean S at 300 K and 10¹⁹ electrons per cm³ is −298.3, −298.6, −298.6 and −298.6.

### Limits

The error bar on a Seebeck coefficient from the bands alone is its largest change when a tenth of the k-points is left out of the fit. That covers the sampling alone, and not the functional or the model. Along (0.00, 1.00, 0.00) and [0 −1 2] the electrons' mass is over 3, so their motion that way would be by hopping, and band transport's values along it aren't to be believed. Spin–orbit coupling is left out of S3, though heavy elements make up much of a band edge in the run that relaxed the cell, so that side's mass is uncertain. No power factor is given for holes. The holes' conductivity mass is over 3 electron masses, so they would go only about an atomic spacing between collisions, and band transport doesn't describe them. No power factor is given for electrons. It would need the static permittivity and the elastic constants of this cell from DFT. The holes are so heavy that they may hop, and the Seebeck coefficient of a band then doesn't apply. The bands are taken as rigid, and as they are at 0 K. Whether the crystal can be doped so far, or survives these temperatures, isn't decided here.
